# Thermal expansion and heat capacity: Ba4Ti3Si3, polymorph S13

Ba4Ti3Si3 is treated as an alloy, with no charges.

The phonons here are calculated in the learned interatomic potential that was used for the structure search.

A harmonic crystal doesn't expand. A real one does because its frequencies change with strain, so that straining it can lower the phonons' free energy at the cost of some elastic energy. Two routes are taken. The first expands to first order about the static structure, which gives every direction. The second finds the least of the free energy over several volumes, which also gives the bulk modulus against temperature, but it keeps the static shape of the cell at each volume. Neither includes the change of frequency that the phonons' own amplitudes bring.

## Polymorph S13

The structure (P1, 60 atoms) was taken from DFT and relaxed again in the learned potential, since phonons need a structure at rest in the forces that are used. Its volume went from 30.990 to 30.913 Å³ per atom, a change of −0.2%, and the furthest that an atom moved within the cell was 0.171 Å. The conventional cell is then a = 7.543, b = 12.760 and c = 19.949 Å, with α = 76.1°, β = 84.5° and γ = 89.6°.

The force constants come from moving each of the 60 atoms of the primitive cell by ±0.02 Å along three axes, in a supercell of 1320 atoms whose shortest repeat is 37.2 Å. On a mesh of 10×6×4 wave vectors, which avoids Γ, the frequencies reach 12.30 THz and average 4.90 THz. The lowest is 0.16 THz, so none is imaginary.

The mesh's modes are spread as follows, per atom of the crystal. Each mode is divided among the elements by their shares of its kinetic energy.

| Frequency (THz) | All | Si | Ti | Ba |
| --- | --- | --- | --- | --- |
| 0.00 to 0.41 | 0.0069 | 0.0005 | 0.0007 | 0.0057 |
| 0.41 to 0.82 | 0.0725 | 0.0039 | 0.0029 | 0.0657 |
| 0.82 to 1.23 | 0.1694 | 0.0059 | 0.0041 | 0.1595 |
| 1.23 to 1.64 | 0.2358 | 0.0064 | 0.0056 | 0.2238 |
| 1.64 to 2.05 | 0.2508 | 0.0079 | 0.0082 | 0.2347 |
| 2.05 to 2.46 | 0.2965 | 0.0120 | 0.0130 | 0.2715 |
| 2.46 to 2.87 | 0.1892 | 0.0173 | 0.0154 | 0.1565 |
| 2.87 to 3.28 | 0.0682 | 0.0119 | 0.0234 | 0.0329 |
| 3.28 to 3.69 | 0.0733 | 0.0190 | 0.0370 | 0.0174 |
| 3.69 to 4.10 | 0.0861 | 0.0251 | 0.0520 | 0.0090 |
| 4.10 to 4.51 | 0.0976 | 0.0368 | 0.0544 | 0.0064 |
| 4.51 to 4.92 | 0.1140 | 0.0504 | 0.0588 | 0.0048 |
| 4.92 to 5.33 | 0.1104 | 0.0410 | 0.0660 | 0.0034 |
| 5.33 to 5.74 | 0.1111 | 0.0392 | 0.0695 | 0.0024 |
| 5.74 to 6.15 | 0.1079 | 0.0397 | 0.0660 | 0.0022 |
| 6.15 to 6.56 | 0.1044 | 0.0266 | 0.0770 | 0.0008 |
| 6.56 to 6.97 | 0.1011 | 0.0214 | 0.0791 | 0.0006 |
| 6.97 to 7.38 | 0.0628 | 0.0136 | 0.0489 | 0.0003 |
| 7.38 to 7.79 | 0.0722 | 0.0407 | 0.0310 | 0.0005 |
| 7.79 to 8.20 | 0.0828 | 0.0504 | 0.0318 | 0.0006 |
| 8.20 to 8.61 | 0.0556 | 0.0362 | 0.0189 | 0.0004 |
| 8.61 to 9.02 | 0.0311 | 0.0201 | 0.0108 | 0.0002 |
| 9.02 to 9.43 | 0.0717 | 0.0537 | 0.0178 | 0.0002 |
| 9.43 to 9.84 | 0.0894 | 0.0677 | 0.0215 | 0.0002 |
| 9.84 to 10.25 | 0.0722 | 0.0549 | 0.0172 | 0.0001 |
| 10.25 to 10.66 | 0.1150 | 0.0839 | 0.0310 | 0.0001 |
| 10.66 to 11.07 | 0.0783 | 0.0559 | 0.0223 | 0.0001 |
| 11.07 to 11.48 | 0.0067 | 0.0048 | 0.0019 | 0.0000 |
| 11.48 to 11.89 | 0.0389 | 0.0305 | 0.0083 | 0.0000 |
| 11.89 to 12.30 | 0.0278 | 0.0226 | 0.0052 | 0.0000 |

### Heat capacity and entropy

With x = hν/kT, a mode adds k·x²eˣ/(eˣ − 1)² to the heat capacity, k[x/(eˣ − 1) − ln(1 − e⁻ˣ)] to the entropy, and hν/2 + kT ln(1 − e⁻ˣ) to the free energy. These are averaged over the mesh, and given per atom. The mean square frequency is 34.48 THz², which corresponds to a Debye temperature of (h/k)·√(5⟨ν²⟩/3) = 364 K.

| T (K) | Free energy (meV) | Energy (meV) | Entropy (k) | Cv (k) | Cv (J/(g K)) |
| --- | --- | --- | --- | --- | --- |
| 0 | 30.40 | 30.40 | 0.0000 | 0.0000 | 0.0000 |
| 30 | 30.07 | 31.08 | 0.3892 | 0.6929 | 0.0741 |
| 40 | 29.63 | 31.79 | 0.6251 | 0.9515 | 0.1018 |
| 50 | 28.99 | 32.70 | 0.8616 | 1.1709 | 0.1253 |
| 75 | 26.52 | 35.73 | 1.4242 | 1.6129 | 0.1726 |
| 100 | 22.89 | 39.58 | 1.9360 | 1.9446 | 0.2080 |
| 125 | 18.22 | 44.04 | 2.3976 | 2.1892 | 0.2342 |
| 150 | 12.59 | 48.96 | 2.8134 | 2.3674 | 0.2533 |
| 200 | −1.12 | 59.70 | 3.5287 | 2.5940 | 0.2775 |
| 250 | −17.64 | 71.17 | 4.1226 | 2.7219 | 0.2912 |
| 300 | −36.52 | 83.08 | 4.6262 | 2.7993 | 0.2995 |
| 350 | −57.41 | 95.26 | 5.0617 | 2.8489 | 0.3048 |
| 400 | −80.06 | 107.61 | 5.4445 | 2.8824 | 0.3084 |
| 450 | −104.26 | 120.08 | 5.7854 | 2.9061 | 0.3109 |
| 500 | −129.86 | 132.64 | 6.0925 | 2.9233 | 0.3127 |
| 600 | −184.74 | 157.94 | 6.6277 | 2.9462 | 0.3152 |
| 700 | −243.86 | 183.39 | 7.0830 | 2.9602 | 0.3167 |
| 800 | −306.64 | 208.95 | 7.4789 | 2.9694 | 0.3177 |
| 900 | −372.63 | 234.56 | 7.8291 | 2.9758 | 0.3184 |
| 1000 | −441.47 | 260.23 | 8.1428 | 2.9803 | 0.3188 |

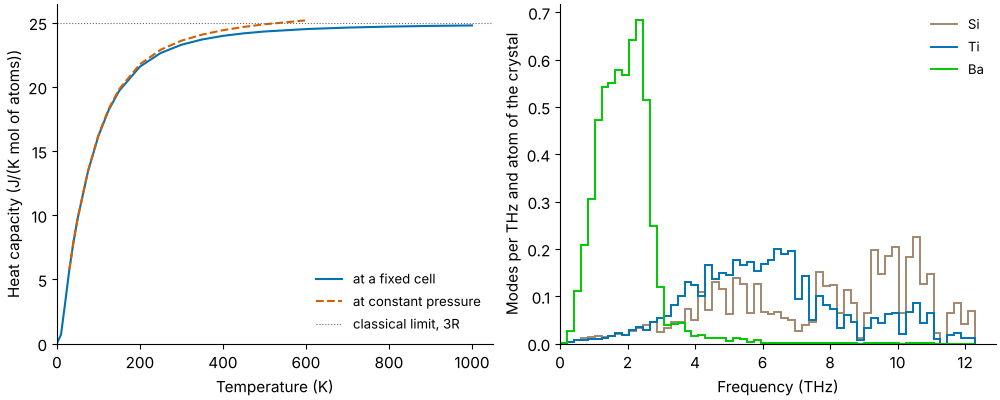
The lattice's heat capacity in S13 (left), and the density of the phonons from which it comes, divided among the elements by their shares of each mode's kinetic energy (right). The curve at constant pressure ends before the strain from warming passes 1.7% in the mean or 3% in one direction.

### Stiffness

The cell was strained by ±0.6% in each of the six Voigt directions, with shears as engineering strains, and its atoms were relaxed each time. x, y and z are the Cartesian axes in which the conventional cell's unit vectors are a = (1.000, −0.001, 0.000), b = (0.009, 1.000, 0.000), c = (0.096, 0.240, 0.966). Stresses are in GPa, and positive in tension.

| Strain | xx | yy | zz | yz | xz | xy | Energy (meV/atom) | Largest shift (Å) |
| --- | --- | --- | --- | --- | --- | --- | --- | --- |
| +xx | 0.416 | 0.175 | 0.044 | −0.011 | 0.009 | 0.000 | 0.243 | 0.051 |
| −xx | −0.431 | −0.181 | −0.051 | 0.011 | −0.003 | 0.002 | 0.248 | 0.032 |
| +yy | 0.177 | 0.457 | 0.076 | 0.002 | −0.014 | 0.002 | 0.265 | 0.026 |
| −yy | −0.179 | −0.476 | −0.075 | −0.001 | 0.015 | −0.001 | 0.273 | 0.026 |
| +zz | 0.044 | 0.073 | 0.191 | 0.004 | 0.011 | 0.000 | 0.111 | 0.053 |
| −zz | −0.052 | −0.077 | −0.198 | −0.007 | −0.011 | 0.001 | 0.113 | 0.059 |
| +yz | −0.012 | 0.001 | 0.005 | 0.029 | 0.001 | −0.013 | 0.015 | 0.028 |
| −yz | 0.009 | −0.001 | −0.006 | −0.030 | 0.000 | 0.012 | 0.016 | 0.029 |
| +xz | 0.004 | −0.014 | 0.011 | 0.000 | 0.034 | 0.003 | 0.018 | 0.029 |
| −xz | −0.009 | 0.015 | −0.016 | −0.001 | −0.026 | −0.003 | 0.018 | 0.053 |
| +xy | −0.001 | 0.000 | 0.001 | −0.012 | 0.002 | 0.135 | 0.077 | 0.021 |
| −xy | 0.001 | −0.003 | 0.000 | 0.013 | −0.003 | −0.132 | 0.076 | 0.022 |

Each column of the stiffness is the difference between two such stresses over 0.012. So C₁₁ = (0.416 − (−0.431))/0.012 = 70.6 GPa. Making the matrix symmetric and giving it the relaxed structure's symmetry changes no entry by more than 0.2 GPa.

| C (GPa) | xx | yy | zz | yz | xz | xy |
| --- | --- | --- | --- | --- | --- | --- |
| xx | 70.6 | 29.7 | 8.0 | −1.8 | 1.0 | −0.2 |
| yy | 29.7 | 77.7 | 12.6 | 0.2 | −2.4 | 0.3 |
| zz | 8.0 | 12.6 | 32.4 | 0.9 | 2.0 | 0.0 |
| yz | −1.8 | 0.2 | 0.9 | 4.9 | 0.1 | −2.1 |
| xz | 1.0 | −2.4 | 2.0 | 0.1 | 5.0 | 0.4 |
| xy | −0.2 | 0.3 | 0.0 | −2.1 | 0.4 | 22.2 |

Its least eigenvalue is 4.4 GPa, so it resists every strain. Its inverse is the compliance S, and one over the sum of S's upper left nine entries is the static bulk modulus under even pressure, 24.2 GPa.

### Grüneisen parameters

The force constants were calculated again in each of the twelve strained cells. A mode with eigenvector e and angular frequency ω then has γᵢ = −⟨e|∂D/∂εᵢ|e⟩/(2ω²) = −∂ln ω/∂εᵢ, where D is the dynamical matrix, and its volume parameter is the mean of γ along x, y and z. The optical modes at Γ are these. Modes within 0.005 THz share their mean.

| Mode | THz | Mostly | γ xx | γ yy | γ zz | γ volume |
| --- | --- | --- | --- | --- | --- | --- |
| 4 | 0.40 | Ba 83% | 12.58 | −3.74 | 11.86 | 6.90 |
| 5 | 0.47 | Ba 84% | 3.55 | −1.72 | −0.67 | 0.38 |
| 6 | 0.66 | Ba 91% | 1.88 | 3.03 | −0.48 | 1.48 |
| 7 | 0.76 | Ba 96% | −1.97 | 1.09 | −0.04 | −0.31 |
| 8 | 0.81 | Ba 95% | 11.28 | −1.21 | 10.16 | 6.74 |
| 9 | 0.91 | Ba 98% | −1.09 | 0.66 | −0.91 | −0.45 |
| 10 | 0.97 | Ba 97% | −1.43 | −0.41 | −1.08 | −0.97 |
| 11 | 1.01 | Ba 97% | 0.25 | −0.08 | −1.67 | −0.50 |
| 12 | 1.05 | Ba 96% | 1.14 | −0.46 | 2.06 | 0.91 |
| 13 | 1.12 | Ba 97% | 0.69 | −0.09 | −0.02 | 0.19 |
| 14 | 1.14 | Ba 98% | 1.35 | 0.28 | 1.08 | 0.90 |
| 15 | 1.17 | Ba 96% | 1.09 | 1.06 | 1.40 | 1.19 |
| 16 | 1.22 | Ba 92% | −0.38 | 1.62 | 0.99 | 0.74 |
| 17 | 1.26 | Ba 85% | 1.21 | −0.39 | 1.41 | 0.74 |
| 18 | 1.28 | Ba 97% | 0.23 | −0.29 | 1.01 | 0.32 |
| 19 | 1.31 | Ba 97% | 1.50 | 0.88 | 2.38 | 1.59 |
| 20 | 1.32 | Ba 92% | 1.46 | 0.58 | 2.79 | 1.61 |
| 21 | 1.37 | Ba 95% | 1.05 | −0.33 | 1.80 | 0.84 |
| 22 | 1.41 | Ba 94% | 1.07 | 0.87 | 2.60 | 1.51 |
| 23 | 1.45 | Ba 98% | 0.23 | 0.38 | 2.14 | 0.92 |
| 24 | 1.48 | Ba 94% | 0.48 | 0.96 | 0.56 | 0.67 |
| 25 | 1.49 | Ba 90% | 0.32 | 0.58 | 0.56 | 0.49 |
| 26 | 1.51 | Ba 94% | 1.94 | −0.02 | 1.80 | 1.24 |
| 27 | 1.58 | Ba 90% | 0.45 | 1.44 | 1.08 | 0.99 |
| 28 | 1.61 | Ba 91% | −0.05 | 1.18 | 0.26 | 0.47 |
| 29 | 1.63 | Ba 92% | 0.10 | 1.32 | 1.24 | 0.89 |
| 30 | 1.64 | Ba 95% | 0.93 | 0.38 | 1.93 | 1.08 |
| 31 | 1.65 | Ba 93% | 0.17 | 0.14 | 1.00 | 0.44 |
| 32 | 1.71 | Ba 85% | 0.88 | 0.76 | 1.64 | 1.09 |
| 33 | 1.71 | Ba 87% | 0.88 | 0.76 | 1.64 | 1.09 |
| 34 | 1.78 | Ba 92% | −0.01 | 1.11 | 0.03 | 0.38 |
| 35 | 1.82 | Ba 93% | 0.77 | 1.17 | 1.07 | 1.00 |
| 36 | 1.84 | Ba 90% | 0.47 | 0.89 | 0.99 | 0.78 |
| 37 | 1.87 | Ba 91% | 0.61 | 1.17 | 0.52 | 0.77 |
| 38 | 1.89 | Ba 98% | 0.98 | 0.97 | 0.86 | 0.94 |
| 39 | 1.91 | Ba 93% | 0.81 | 0.93 | 1.08 | 0.94 |
| 40 | 1.92 | Ba 92% | 0.68 | 1.37 | 0.93 | 0.99 |
| 41 | 1.95 | Ba 96% | 0.10 | 0.80 | 0.74 | 0.55 |
| 42 | 1.97 | Ba 93% | 0.46 | 1.13 | 1.13 | 0.91 |
| 43 | 2.00 | Ba 95% | 0.15 | 1.40 | 1.03 | 0.86 |
| 44 | 2.04 | Ba 95% | −0.09 | 0.81 | 0.84 | 0.52 |
| 45 | 2.04 | Ba 96% | 0.05 | 0.64 | 0.61 | 0.44 |
| 46 | 2.07 | Ba 94% | 0.32 | 0.96 | 0.37 | 0.55 |
| 47 | 2.09 | Ba 94% | 0.51 | 0.61 | 0.95 | 0.69 |
| 48 | 2.11 | Ba 96% | 0.67 | 1.00 | 0.74 | 0.81 |
| 49 | 2.12 | Ba 93% | 0.82 | 0.78 | 0.61 | 0.74 |
| 50 | 2.18 | Ba 94% | 0.28 | 0.68 | 0.71 | 0.56 |
| 51 | 2.21 | Ba 96% | 0.65 | 0.78 | 0.48 | 0.64 |
| 52 | 2.22 | Ba 90% | 1.15 | 0.58 | 0.75 | 0.83 |
| 53 | 2.24 | Ba 92% | 0.94 | 0.19 | 0.53 | 0.55 |
| 54 | 2.25 | Ba 90% | 0.41 | 1.16 | 0.30 | 0.62 |
| 55 | 2.26 | Ba 94% | 0.77 | 1.25 | 1.32 | 1.11 |
| 56 | 2.29 | Ba 95% | 0.89 | 1.02 | 1.34 | 1.08 |
| 57 | 2.32 | Ba 93% | 0.80 | 0.77 | 0.72 | 0.76 |
| 58 | 2.33 | Ba 93% | 0.49 | 0.98 | 0.10 | 0.52 |
| 59 | 2.37 | Ba 95% | 0.51 | 0.69 | 1.22 | 0.80 |
| 60 | 2.39 | Ba 95% | 0.89 | 0.55 | 0.26 | 0.56 |
| 61 | 2.41 | Ba 92% | 0.50 | 0.85 | 1.37 | 0.91 |
| 62 | 2.42 | Ba 89% | 0.67 | 0.73 | 0.80 | 0.74 |
| 63 | 2.46 | Ba 95% | 0.46 | 0.75 | 1.01 | 0.74 |
| 64 | 2.50 | Ba 95% | 1.47 | 0.60 | 0.37 | 0.81 |
| 65 | 2.51 | Ba 86% | 0.80 | 0.59 | 1.03 | 0.81 |
| 66 | 2.57 | Ba 83% | 0.67 | 0.81 | 0.51 | 0.67 |
| 67 | 2.59 | Ba 88% | 1.05 | 0.81 | 0.76 | 0.87 |
| 68 | 2.60 | Ba 90% | 0.69 | 0.34 | 0.87 | 0.63 |
| 69 | 2.65 | Ba 73% | 0.98 | 1.68 | 1.33 | 1.33 |
| 70 | 2.69 | Ba 85% | 0.44 | 0.79 | 1.03 | 0.75 |
| 71 | 2.74 | Ba 77% | 0.91 | 0.60 | 0.19 | 0.57 |
| 72 | 2.78 | Ba 67% | 0.90 | 0.75 | 0.43 | 0.69 |
| 73 | 2.82 | Ba 74% | 0.42 | 0.88 | 0.40 | 0.57 |
| 74 | 2.85 | Ba 63% | 0.72 | 1.01 | 0.33 | 0.69 |
| 75 | 2.89 | Ba 61% | 0.33 | 0.83 | 0.88 | 0.68 |
| 76 | 2.96 | Ba 54% | 1.54 | 0.59 | 0.47 | 0.87 |
| 77 | 3.09 | Ba 83% | 0.95 | 0.67 | −0.02 | 0.53 |
| 78 | 3.18 | Si 35% | 0.76 | 1.91 | 0.30 | 0.99 |
| 79 | 3.39 | Ti 42% | 0.69 | 1.65 | 0.97 | 1.10 |
| 80 | 3.50 | Ti 55% | 0.85 | 2.14 | 0.33 | 1.10 |
| 81 | 3.57 | Ti 46% | 0.81 | 0.88 | 1.08 | 0.93 |
| 82 | 3.63 | Ti 56% | 0.50 | 0.49 | 0.74 | 0.58 |
| 83 | 3.74 | Ti 47% | −0.16 | 2.75 | 0.91 | 1.17 |
| 84 | 3.82 | Ti 68% | −1.31 | 2.09 | 0.75 | 0.51 |
| 85 | 3.89 | Ti 61% | −0.72 | 2.62 | 0.46 | 0.78 |
| 86 | 3.94 | Ti 66% | −0.09 | 2.56 | 0.61 | 1.03 |
| 87 | 4.03 | Ti 67% | −0.52 | 2.37 | 0.86 | 0.90 |
| 88 | 4.13 | Ti 70% | −0.64 | 1.51 | 0.65 | 0.51 |
| 89 | 4.20 | Si 89% | −0.31 | 2.39 | 1.22 | 1.10 |
| 90 | 4.33 | Ti 66% | 0.83 | 1.21 | 1.08 | 1.04 |
| 91 | 4.36 | Ti 68% | 0.42 | 1.30 | 0.85 | 0.86 |
| 92 | 4.40 | Ti 52% | 0.99 | 1.74 | 1.39 | 1.37 |
| 93 | 4.52 | Si 72% | 0.90 | 1.69 | 1.87 | 1.49 |
| 94 | 4.56 | Si 61% | 0.92 | 1.58 | 1.36 | 1.29 |
| 95 | 4.67 | Ti 82% | 0.70 | 2.65 | 0.25 | 1.20 |
| 96 | 4.73 | Ti 78% | 1.35 | 1.85 | 0.30 | 1.17 |
| 97 | 4.82 | Ti 63% | 0.58 | 1.41 | 0.25 | 0.75 |
| 98 | 4.87 | Si 87% | −0.92 | 1.54 | 0.99 | 0.54 |
| 99 | 4.89 | Ti 69% | 0.18 | 1.45 | 0.69 | 0.77 |
| 100 | 4.98 | Ti 74% | 0.62 | 1.35 | 0.43 | 0.80 |
| 101 | 5.11 | Ti 79% | 0.84 | 1.51 | 0.30 | 0.88 |
| 102 | 5.13 | Ti 77% | 0.92 | 1.16 | 0.50 | 0.86 |
| 103 | 5.18 | Ti 76% | 0.84 | 1.17 | 0.10 | 0.70 |
| 104 | 5.27 | Si 60% | 0.54 | 1.67 | 1.16 | 1.12 |
| 105 | 5.29 | Si 54% | 0.77 | 1.65 | 0.62 | 1.01 |
| 106 | 5.32 | Ti 68% | 0.80 | 1.11 | 0.51 | 0.80 |
| 107 | 5.34 | Si 60% | 0.66 | 1.46 | 1.11 | 1.08 |
| 108 | 5.35 | Si 58% | 0.70 | 1.34 | 0.95 | 1.00 |
| 109 | 5.46 | Ti 74% | 0.69 | 1.18 | 0.33 | 0.74 |
| 110 | 5.47 | Ti 69% | 1.21 | 1.54 | 0.53 | 1.10 |
| 111 | 5.55 | Ti 76% | 1.15 | 0.50 | 0.56 | 0.74 |
| 112 | 5.63 | Ti 73% | 1.61 | 1.40 | 0.34 | 1.12 |
| 113 | 5.73 | Ti 61% | 0.76 | 0.92 | 0.55 | 0.74 |
| 114 | 5.75 | Ti 70% | 0.29 | 1.23 | 0.24 | 0.59 |
| 115 | 5.83 | Ti 70% | 0.72 | 1.26 | 0.36 | 0.78 |
| 116 | 5.86 | Si 70% | 0.86 | 0.81 | 1.16 | 0.94 |
| 117 | 5.90 | Ti 53% | 0.59 | 1.15 | 0.58 | 0.77 |
| 118 | 5.93 | Ti 78% | 1.30 | 1.34 | 0.23 | 0.96 |
| 119 | 6.07 | Ti 67% | 0.87 | 1.61 | 0.67 | 1.05 |
| 120 | 6.14 | Ti 74% | 0.71 | 0.93 | 0.45 | 0.70 |
| 121 | 6.19 | Ti 65% | 0.48 | 0.74 | 0.37 | 0.53 |
| 122 | 6.26 | Ti 79% | 0.63 | 1.33 | 0.20 | 0.72 |
| 123 | 6.32 | Ti 71% | 1.02 | 1.67 | 0.25 | 0.98 |
| 124 | 6.39 | Ti 80% | 0.59 | 0.89 | 0.36 | 0.62 |
| 125 | 6.47 | Ti 73% | 1.85 | 1.10 | 0.31 | 1.09 |
| 126 | 6.56 | Ti 75% | 0.89 | 1.57 | 0.20 | 0.89 |
| 127 | 6.62 | Ti 77% | 0.88 | 1.14 | 0.30 | 0.77 |
| 128 | 6.69 | Ti 74% | 1.56 | 1.39 | 0.16 | 1.04 |
| 129 | 6.82 | Ti 82% | 1.05 | 2.30 | 0.27 | 1.21 |
| 130 | 6.84 | Ti 83% | 1.30 | 1.66 | 0.22 | 1.06 |
| 131 | 6.87 | Ti 76% | 1.45 | 1.21 | 0.28 | 0.98 |
| 132 | 6.94 | Ti 82% | 1.27 | 1.68 | 0.17 | 1.04 |
| 133 | 7.01 | Ti 79% | 1.27 | 1.01 | 0.36 | 0.88 |
| 134 | 7.21 | Ti 76% | 1.12 | 1.30 | 0.37 | 0.93 |
| 135 | 7.23 | Ti 79% | 1.51 | 1.94 | 0.21 | 1.22 |
| 136 | 7.41 | Ti 56% | 0.54 | 1.41 | 0.43 | 0.79 |
| 137 | 7.58 | Si 52% | 0.43 | 0.78 | 0.68 | 0.63 |
| 138 | 7.67 | Ti 51% | 0.48 | 1.14 | 0.51 | 0.71 |
| 139 | 7.70 | Si 75% | 0.05 | 0.76 | 0.47 | 0.42 |
| 140 | 7.75 | Si 61% | 0.33 | 0.84 | 0.68 | 0.62 |
| 141 | 7.89 | Si 50% | 0.61 | 0.72 | 0.48 | 0.60 |
| 142 | 7.93 | Si 62% | 0.54 | 0.70 | 0.49 | 0.58 |
| 143 | 7.99 | Si 59% | 0.55 | 0.83 | 0.50 | 0.63 |
| 144 | 8.09 | Si 61% | 0.33 | 0.79 | 0.52 | 0.55 |
| 145 | 8.19 | Si 68% | 0.81 | 0.52 | 0.27 | 0.53 |
| 146 | 8.35 | Si 63% | 1.20 | 0.79 | 0.19 | 0.73 |
| 147 | 8.46 | Si 65% | 0.73 | 0.66 | 0.58 | 0.66 |
| 148 | 8.54 | Si 67% | 0.66 | 0.80 | 0.34 | 0.60 |
| 149 | 8.57 | Si 59% | 0.75 | 1.04 | 0.26 | 0.68 |
| 150 | 8.68 | Si 67% | 1.17 | 0.99 | 0.27 | 0.81 |
| 151 | 9.16 | Si 71% | 0.98 | 1.28 | 0.37 | 0.88 |
| 152 | 9.24 | Si 76% | 1.67 | 1.50 | 0.26 | 1.14 |
| 153 | 9.37 | Si 80% | 1.04 | 0.79 | 0.42 | 0.75 |
| 154 | 9.41 | Si 79% | 1.64 | 1.82 | 0.31 | 1.26 |
| 155 | 9.47 | Si 76% | 1.34 | 1.38 | 0.27 | 1.00 |
| 156 | 9.57 | Si 79% | 1.38 | 1.11 | 0.25 | 0.91 |
| 157 | 9.71 | Si 81% | 1.23 | 1.15 | 0.29 | 0.89 |
| 158 | 9.72 | Si 63% | 1.15 | 1.28 | 0.30 | 0.91 |
| 159 | 9.74 | Si 71% | 1.14 | 1.35 | 0.46 | 0.98 |
| 160 | 9.84 | Si 72% | 1.49 | 1.17 | 0.33 | 1.00 |
| 161 | 9.89 | Si 71% | 0.99 | 1.37 | 0.26 | 0.87 |
| 162 | 9.95 | Si 83% | 0.46 | 1.16 | 0.88 | 0.83 |
| 163 | 10.05 | Si 73% | 1.47 | 1.24 | 0.27 | 0.99 |
| 164 | 10.21 | Si 72% | 2.28 | 1.24 | 0.16 | 1.23 |
| 165 | 10.29 | Si 77% | 2.02 | 1.29 | 0.11 | 1.14 |
| 166 | 10.37 | Si 77% | 1.71 | 1.15 | 0.04 | 0.97 |
| 167 | 10.40 | Si 67% | 0.98 | 2.47 | 0.22 | 1.22 |
| 168 | 10.47 | Si 75% | 2.00 | 1.84 | 0.22 | 1.35 |
| 169 | 10.51 | Si 70% | 2.09 | 1.49 | 0.11 | 1.23 |
| 170 | 10.62 | Si 68% | 0.81 | 2.64 | 0.08 | 1.18 |
| 171 | 10.65 | Si 78% | 1.90 | 1.61 | 0.02 | 1.18 |
| 172 | 10.73 | Si 75% | 1.54 | 1.75 | 0.13 | 1.14 |
| 173 | 10.80 | Si 74% | 1.39 | 1.81 | −0.01 | 1.06 |
| 174 | 10.89 | Si 73% | 1.65 | 1.81 | 0.13 | 1.20 |
| 175 | 10.95 | Si 65% | 1.63 | 1.70 | 0.12 | 1.15 |
| 176 | 11.04 | Si 71% | 2.02 | 1.64 | 0.10 | 1.25 |
| 177 | 11.62 | Si 79% | 1.07 | 1.67 | 0.32 | 1.02 |
| 178 | 11.81 | Si 79% | 1.28 | 0.68 | 0.32 | 0.76 |
| 179 | 11.89 | Si 76% | 1.11 | 1.65 | 0.02 | 0.93 |
| 180 | 12.26 | Si 85% | 1.48 | 0.40 | 0.02 | 0.63 |

Over the whole mesh, with the branches numbered by frequency at each wave vector:

| Branch | Range (THz) | Mean γ | Its standard deviation | Heat capacity at 300 K (k) | Mostly |
| --- | --- | --- | --- | --- | --- |
| 1 | 0.16 to 0.61 | 1.31 | 3.38 | 0.999 | Ba 88% |
| 2 | 0.22 to 0.73 | 0.74 | 1.85 | 0.999 | Ba 90% |
| 3 | 0.35 to 0.78 | 0.95 | 2.08 | 0.999 | Ba 91% |
| 4 | 0.45 to 0.85 | 1.41 | 1.78 | 0.999 | Ba 90% |
| 5 | 0.52 to 0.90 | 1.30 | 1.16 | 0.999 | Ba 90% |
| 6 | 0.66 to 0.96 | 1.05 | 1.08 | 0.998 | Ba 93% |
| 7 | 0.76 to 1.03 | 0.74 | 0.73 | 0.998 | Ba 93% |
| 8 | 0.81 to 1.06 | 0.94 | 1.46 | 0.998 | Ba 93% |
| 9 | 0.90 to 1.09 | 0.43 | 0.57 | 0.998 | Ba 94% |
| 10 | 0.96 to 1.12 | 0.48 | 0.65 | 0.998 | Ba 95% |
| 11 | 1.00 to 1.15 | 0.59 | 0.59 | 0.998 | Ba 95% |
| 12 | 1.04 to 1.18 | 0.69 | 0.41 | 0.997 | Ba 94% |
| 13 | 1.07 to 1.21 | 0.69 | 0.39 | 0.997 | Ba 95% |
| 14 | 1.11 to 1.24 | 0.67 | 0.31 | 0.997 | Ba 96% |
| 15 | 1.13 to 1.29 | 0.73 | 0.33 | 0.997 | Ba 95% |
| 16 | 1.17 to 1.31 | 0.77 | 0.31 | 0.997 | Ba 95% |
| 17 | 1.20 to 1.34 | 0.84 | 0.29 | 0.997 | Ba 95% |
| 18 | 1.24 to 1.37 | 0.80 | 0.29 | 0.996 | Ba 95% |
| 19 | 1.26 to 1.39 | 0.86 | 0.32 | 0.996 | Ba 95% |
| 20 | 1.31 to 1.41 | 0.87 | 0.29 | 0.996 | Ba 95% |
| 21 | 1.33 to 1.46 | 0.97 | 0.30 | 0.996 | Ba 95% |
| 22 | 1.37 to 1.49 | 1.07 | 0.35 | 0.996 | Ba 95% |
| 23 | 1.40 to 1.52 | 1.08 | 0.32 | 0.996 | Ba 95% |
| 24 | 1.43 to 1.54 | 1.00 | 0.30 | 0.995 | Ba 95% |
| 25 | 1.45 to 1.55 | 0.96 | 0.27 | 0.995 | Ba 95% |
| 26 | 1.49 to 1.57 | 1.02 | 0.30 | 0.995 | Ba 95% |
| 27 | 1.51 to 1.59 | 1.01 | 0.29 | 0.995 | Ba 95% |
| 28 | 1.55 to 1.65 | 0.86 | 0.23 | 0.995 | Ba 94% |
| 29 | 1.59 to 1.66 | 0.82 | 0.20 | 0.994 | Ba 93% |
| 30 | 1.62 to 1.68 | 0.77 | 0.18 | 0.994 | Ba 93% |
| 31 | 1.64 to 1.71 | 0.75 | 0.18 | 0.994 | Ba 93% |
| 32 | 1.67 to 1.73 | 0.73 | 0.17 | 0.994 | Ba 92% |
| 33 | 1.70 to 1.76 | 0.71 | 0.17 | 0.994 | Ba 92% |
| 34 | 1.73 to 1.79 | 0.69 | 0.18 | 0.993 | Ba 93% |
| 35 | 1.76 to 1.81 | 0.68 | 0.15 | 0.993 | Ba 93% |
| 36 | 1.78 to 1.84 | 0.76 | 0.18 | 0.993 | Ba 93% |
| 37 | 1.80 to 1.87 | 0.70 | 0.18 | 0.993 | Ba 94% |
| 38 | 1.83 to 1.90 | 0.73 | 0.21 | 0.993 | Ba 94% |
| 39 | 1.85 to 1.92 | 0.78 | 0.20 | 0.992 | Ba 94% |
| 40 | 1.88 to 1.94 | 0.74 | 0.19 | 0.992 | Ba 95% |
| 41 | 1.92 to 1.98 | 0.69 | 0.13 | 0.992 | Ba 95% |
| 42 | 1.95 to 2.00 | 0.76 | 0.19 | 0.992 | Ba 95% |
| 43 | 1.97 to 2.04 | 0.72 | 0.16 | 0.991 | Ba 94% |
| 44 | 1.99 to 2.06 | 0.69 | 0.13 | 0.991 | Ba 94% |
| 45 | 2.01 to 2.09 | 0.61 | 0.13 | 0.991 | Ba 93% |
| 46 | 2.04 to 2.11 | 0.65 | 0.12 | 0.991 | Ba 93% |
| 47 | 2.07 to 2.14 | 0.70 | 0.12 | 0.991 | Ba 93% |
| 48 | 2.09 to 2.16 | 0.70 | 0.11 | 0.990 | Ba 92% |
| 49 | 2.10 to 2.19 | 0.68 | 0.14 | 0.990 | Ba 91% |
| 50 | 2.14 to 2.21 | 0.76 | 0.17 | 0.990 | Ba 92% |
| 51 | 2.16 to 2.24 | 0.77 | 0.17 | 0.990 | Ba 92% |
| 52 | 2.20 to 2.26 | 0.73 | 0.13 | 0.989 | Ba 91% |
| 53 | 2.23 to 2.27 | 0.75 | 0.11 | 0.989 | Ba 92% |
| 54 | 2.25 to 2.30 | 0.76 | 0.11 | 0.989 | Ba 91% |
| 55 | 2.26 to 2.32 | 0.76 | 0.12 | 0.989 | Ba 91% |
| 56 | 2.29 to 2.34 | 0.74 | 0.12 | 0.989 | Ba 91% |
| 57 | 2.30 to 2.36 | 0.75 | 0.10 | 0.988 | Ba 90% |
| 58 | 2.33 to 2.39 | 0.73 | 0.09 | 0.988 | Ba 91% |
| 59 | 2.36 to 2.41 | 0.75 | 0.09 | 0.988 | Ba 91% |
| 60 | 2.38 to 2.43 | 0.74 | 0.08 | 0.988 | Ba 91% |
| 61 | 2.40 to 2.45 | 0.77 | 0.09 | 0.988 | Ba 91% |
| 62 | 2.42 to 2.49 | 0.79 | 0.08 | 0.987 | Ba 91% |
| 63 | 2.45 to 2.51 | 0.79 | 0.09 | 0.987 | Ba 90% |
| 64 | 2.47 to 2.53 | 0.87 | 0.11 | 0.987 | Ba 89% |
| 65 | 2.50 to 2.56 | 0.82 | 0.10 | 0.986 | Ba 90% |
| 66 | 2.52 to 2.59 | 0.83 | 0.12 | 0.986 | Ba 88% |
| 67 | 2.55 to 2.61 | 0.79 | 0.11 | 0.986 | Ba 90% |
| 68 | 2.58 to 2.63 | 0.79 | 0.12 | 0.986 | Ba 87% |
| 69 | 2.60 to 2.67 | 0.83 | 0.15 | 0.985 | Ba 86% |
| 70 | 2.64 to 2.73 | 0.81 | 0.10 | 0.985 | Ba 81% |
| 71 | 2.68 to 2.77 | 0.84 | 0.16 | 0.984 | Ba 76% |
| 72 | 2.71 to 2.81 | 0.89 | 0.16 | 0.984 | Ba 72% |
| 73 | 2.75 to 2.84 | 0.81 | 0.10 | 0.983 | Ba 67% |
| 74 | 2.85 to 2.93 | 0.71 | 0.11 | 0.982 | Ba 66% |
| 75 | 2.89 to 3.08 | 0.72 | 0.13 | 0.982 | Ba 59% |
| 76 | 2.95 to 3.25 | 0.82 | 0.15 | 0.980 | Ba 45% |
| 77 | 3.06 to 3.34 | 0.92 | 0.16 | 0.979 | Ti 46% |
| 78 | 3.18 to 3.38 | 0.99 | 0.09 | 0.977 | Ti 42% |
| 79 | 3.28 to 3.48 | 0.94 | 0.12 | 0.976 | Ti 50% |
| 80 | 3.43 to 3.57 | 0.88 | 0.10 | 0.974 | Ti 51% |
| 81 | 3.49 to 3.65 | 0.83 | 0.13 | 0.973 | Ti 51% |
| 82 | 3.61 to 3.71 | 0.89 | 0.11 | 0.972 | Ti 54% |
| 83 | 3.73 to 3.81 | 0.91 | 0.15 | 0.970 | Ti 56% |
| 84 | 3.78 to 3.87 | 0.97 | 0.18 | 0.969 | Ti 58% |
| 85 | 3.85 to 3.95 | 0.93 | 0.11 | 0.968 | Ti 60% |
| 86 | 3.89 to 4.02 | 0.96 | 0.15 | 0.967 | Ti 63% |
| 87 | 3.98 to 4.11 | 0.99 | 0.18 | 0.966 | Ti 67% |
| 88 | 4.07 to 4.21 | 1.03 | 0.20 | 0.964 | Ti 64% |
| 89 | 4.19 to 4.22 | 1.12 | 0.04 | 0.963 | Si 81% |
| 90 | 4.22 to 4.34 | 1.02 | 0.18 | 0.962 | Ti 64% |
| 91 | 4.26 to 4.43 | 0.84 | 0.14 | 0.961 | Ti 69% |
| 92 | 4.34 to 4.48 | 1.06 | 0.17 | 0.959 | Ti 65% |
| 93 | 4.40 to 4.53 | 1.01 | 0.18 | 0.958 | Ti 62% |
| 94 | 4.49 to 4.59 | 1.25 | 0.22 | 0.957 | Si 53% |
| 95 | 4.54 to 4.67 | 1.33 | 0.20 | 0.956 | Si 59% |
| 96 | 4.57 to 4.73 | 0.90 | 0.15 | 0.955 | Ti 67% |
| 97 | 4.64 to 4.81 | 0.80 | 0.12 | 0.953 | Ti 67% |
| 98 | 4.76 to 4.88 | 0.78 | 0.16 | 0.952 | Ti 60% |
| 99 | 4.82 to 4.91 | 0.74 | 0.14 | 0.951 | Si 51% |
| 100 | 4.88 to 4.97 | 0.77 | 0.13 | 0.950 | Ti 51% |
| 101 | 4.92 to 5.08 | 0.80 | 0.11 | 0.949 | Ti 65% |
| 102 | 4.94 to 5.15 | 0.80 | 0.08 | 0.947 | Ti 72% |
| 103 | 5.01 to 5.20 | 0.84 | 0.08 | 0.946 | Ti 72% |
| 104 | 5.13 to 5.28 | 0.86 | 0.13 | 0.944 | Ti 70% |
| 105 | 5.19 to 5.30 | 1.11 | 0.31 | 0.943 | Si 49% |
| 106 | 5.27 to 5.33 | 1.35 | 0.42 | 0.942 | Si 65% |
| 107 | 5.27 to 5.37 | 1.16 | 0.18 | 0.941 | Si 59% |
| 108 | 5.35 to 5.39 | 0.99 | 0.21 | 0.941 | Si 49% |
| 109 | 5.38 to 5.48 | 0.88 | 0.13 | 0.939 | Ti 67% |
| 110 | 5.40 to 5.57 | 0.79 | 0.11 | 0.938 | Ti 72% |
| 111 | 5.50 to 5.62 | 0.81 | 0.11 | 0.937 | Ti 74% |
| 112 | 5.59 to 5.68 | 0.86 | 0.16 | 0.935 | Ti 72% |
| 113 | 5.67 to 5.75 | 0.77 | 0.09 | 0.933 | Ti 71% |
| 114 | 5.76 to 5.83 | 0.77 | 0.07 | 0.932 | Ti 70% |
| 115 | 5.81 to 5.88 | 0.86 | 0.06 | 0.930 | Si 54% |
| 116 | 5.86 to 5.96 | 0.88 | 0.07 | 0.929 | Si 54% |
| 117 | 5.89 to 6.00 | 0.82 | 0.05 | 0.928 | Ti 67% |
| 118 | 5.93 to 6.07 | 0.81 | 0.07 | 0.927 | Ti 71% |
| 119 | 5.99 to 6.13 | 0.83 | 0.11 | 0.925 | Ti 72% |
| 120 | 6.09 to 6.23 | 0.84 | 0.09 | 0.923 | Ti 72% |
| 121 | 6.17 to 6.28 | 0.84 | 0.10 | 0.921 | Ti 74% |
| 122 | 6.22 to 6.34 | 0.81 | 0.08 | 0.920 | Ti 72% |
| 123 | 6.31 to 6.43 | 0.92 | 0.11 | 0.918 | Ti 73% |
| 124 | 6.39 to 6.47 | 0.82 | 0.07 | 0.916 | Ti 76% |
| 125 | 6.46 to 6.55 | 0.92 | 0.11 | 0.915 | Ti 74% |
| 126 | 6.51 to 6.58 | 0.89 | 0.11 | 0.913 | Ti 75% |
| 127 | 6.59 to 6.67 | 0.89 | 0.06 | 0.911 | Ti 76% |
| 128 | 6.66 to 6.72 | 0.91 | 0.07 | 0.910 | Ti 77% |
| 129 | 6.72 to 6.80 | 0.95 | 0.13 | 0.908 | Ti 80% |
| 130 | 6.77 to 6.84 | 1.02 | 0.06 | 0.907 | Ti 82% |
| 131 | 6.85 to 6.92 | 0.98 | 0.09 | 0.905 | Ti 78% |
| 132 | 6.89 to 7.03 | 0.96 | 0.07 | 0.903 | Ti 76% |
| 133 | 7.01 to 7.11 | 0.93 | 0.11 | 0.900 | Ti 79% |
| 134 | 7.14 to 7.26 | 0.99 | 0.08 | 0.897 | Ti 80% |
| 135 | 7.21 to 7.28 | 1.04 | 0.10 | 0.895 | Ti 78% |
| 136 | 7.33 to 7.43 | 0.93 | 0.06 | 0.891 | Ti 72% |
| 137 | 7.53 to 7.60 | 0.62 | 0.05 | 0.886 | Si 60% |
| 138 | 7.60 to 7.68 | 0.65 | 0.05 | 0.884 | Si 56% |
| 139 | 7.70 to 7.74 | 0.53 | 0.08 | 0.882 | Si 63% |
| 140 | 7.74 to 7.80 | 0.58 | 0.04 | 0.881 | Si 61% |
| 141 | 7.81 to 7.91 | 0.63 | 0.04 | 0.878 | Si 56% |
| 142 | 7.87 to 7.94 | 0.58 | 0.02 | 0.877 | Si 61% |
| 143 | 7.95 to 8.05 | 0.61 | 0.02 | 0.874 | Si 61% |
| 144 | 8.04 to 8.16 | 0.57 | 0.03 | 0.871 | Si 64% |
| 145 | 8.14 to 8.22 | 0.57 | 0.02 | 0.869 | Si 63% |
| 146 | 8.27 to 8.35 | 0.67 | 0.05 | 0.865 | Si 66% |
| 147 | 8.42 to 8.49 | 0.67 | 0.03 | 0.861 | Si 65% |
| 148 | 8.52 to 8.63 | 0.74 | 0.07 | 0.857 | Si 66% |
| 149 | 8.57 to 8.75 | 0.70 | 0.03 | 0.854 | Si 64% |
| 150 | 8.69 to 8.86 | 0.79 | 0.03 | 0.851 | Si 63% |
| 151 | 9.04 to 9.17 | 0.92 | 0.05 | 0.840 | Si 65% |
| 152 | 9.19 to 9.26 | 1.03 | 0.07 | 0.836 | Si 76% |
| 153 | 9.26 to 9.38 | 1.06 | 0.13 | 0.833 | Si 79% |
| 154 | 9.35 to 9.42 | 0.93 | 0.14 | 0.831 | Si 79% |
| 155 | 9.40 to 9.47 | 0.96 | 0.10 | 0.830 | Si 77% |
| 156 | 9.49 to 9.59 | 0.84 | 0.04 | 0.827 | Si 77% |
| 157 | 9.55 to 9.71 | 0.94 | 0.11 | 0.824 | Si 75% |
| 158 | 9.66 to 9.74 | 0.92 | 0.07 | 0.821 | Si 75% |
| 159 | 9.72 to 9.82 | 0.94 | 0.06 | 0.819 | Si 74% |
| 160 | 9.80 to 9.86 | 0.95 | 0.07 | 0.817 | Si 76% |
| 161 | 9.86 to 9.93 | 0.93 | 0.04 | 0.815 | Si 75% |
| 162 | 9.90 to 9.97 | 0.92 | 0.07 | 0.814 | Si 76% |
| 163 | 9.98 to 10.04 | 0.93 | 0.04 | 0.811 | Si 77% |
| 164 | 10.10 to 10.24 | 1.19 | 0.03 | 0.806 | Si 76% |
| 165 | 10.27 to 10.30 | 1.21 | 0.03 | 0.802 | Si 72% |
| 166 | 10.36 to 10.38 | 1.01 | 0.08 | 0.799 | Si 77% |
| 167 | 10.39 to 10.43 | 1.14 | 0.09 | 0.798 | Si 71% |
| 168 | 10.45 to 10.50 | 1.20 | 0.08 | 0.796 | Si 73% |
| 169 | 10.50 to 10.56 | 1.25 | 0.08 | 0.794 | Si 73% |
| 170 | 10.57 to 10.62 | 1.20 | 0.03 | 0.792 | Si 71% |
| 171 | 10.61 to 10.67 | 1.17 | 0.04 | 0.790 | Si 72% |
| 172 | 10.73 to 10.78 | 1.17 | 0.02 | 0.786 | Si 74% |
| 173 | 10.80 to 10.83 | 1.14 | 0.03 | 0.784 | Si 74% |
| 174 | 10.87 to 10.92 | 1.16 | 0.02 | 0.781 | Si 70% |
| 175 | 10.95 to 10.96 | 1.14 | 0.01 | 0.779 | Si 68% |
| 176 | 11.04 to 11.09 | 1.27 | 0.01 | 0.775 | Si 71% |
| 177 | 11.62 to 11.64 | 1.04 | 0.01 | 0.755 | Si 78% |
| 178 | 11.81 to 11.84 | 0.76 | 0.00 | 0.748 | Si 79% |
| 179 | 11.89 to 11.89 | 0.92 | 0.00 | 0.746 | Si 77% |
| 180 | 12.26 to 12.30 | 0.64 | 0.01 | 0.732 | Si 84% |

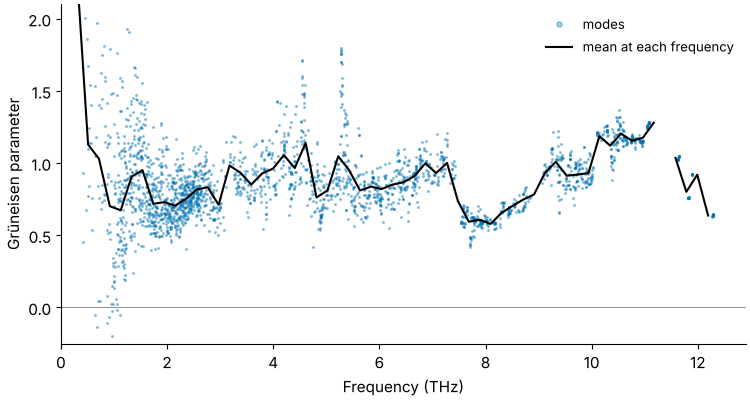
The volume Grüneisen parameters of 2,500 modes of S13 picked at random from the mesh, of which 42 lie outside the plot. A positive one softens as the crystal swells. Modes with a negative one hold 1.3% of the heat capacity at 300 K.

### Expansion to first order

Warming at a fixed cell builds up a thermal pressure, positive in compression, whose slope with temperature is Σ c·γᵢ/V over the modes, where c is a mode's heat capacity. Letting the cell yield turns that into α = S·Σ c·γ/V. At 300 K, Cv = 2.7993 k per atom and V = 30.913 Å³ per atom, so Cv/V = 1.2502 MPa/K.

| Direction | γ, weighted by heat capacity | Thermal pressure's slope (MPa/K) | α (10⁻⁶/K) |
| --- | --- | --- | --- |
| xx | 0.833 | 1.041 | 9.62 |
| yy | 1.080 | 1.351 | 8.04 |
| zz | 0.679 | 0.849 | 24.13 |
| yz | 0.032 | 0.040 | 5.70 |
| xz | −0.199 | −0.249 | −57.60 |
| xy | −0.128 | −0.159 | −5.57 |

The first three add up to a volume coefficient of 41.8×10⁻⁶/K, and the shears are engineering strains. The tensor's principal values are −12.8, 7.7, 47.0×10⁻⁶/K. Zero-point motion alone swells the static cell by 0.44% in volume. The heat capacity at constant pressure adds T·V·α·C·α, which is 0.0382 k per atom at 300 K.

| T (K) | γ = αBV/Cv | α along a (10⁻⁶/K) | along b | along c | α volume | Volume over the static one (%) | Cp (J/(K mol of atoms)) |
| --- | --- | --- | --- | --- | --- | --- | --- |
| 30 | 1.070 | 3.89 | −1.98 | 9.13 | 13.69 | 0.460 | 5.769 |
| 40 | 1.010 | 4.43 | −1.35 | 11.29 | 17.74 | 0.476 | 7.925 |
| 50 | 0.972 | 4.81 | −0.54 | 12.82 | 21.01 | 0.495 | 9.756 |
| 75 | 0.912 | 5.66 | 1.54 | 15.21 | 27.14 | 0.556 | 13.453 |
| 100 | 0.876 | 6.51 | 3.29 | 16.55 | 31.43 | 0.629 | 16.237 |
| 125 | 0.853 | 7.27 | 4.61 | 17.35 | 34.47 | 0.712 | 18.299 |
| 150 | 0.839 | 7.89 | 5.59 | 17.86 | 36.64 | 0.801 | 19.811 |
| 200 | 0.822 | 8.76 | 6.85 | 18.43 | 39.36 | 0.992 | 21.759 |
| 250 | 0.814 | 9.28 | 7.57 | 18.72 | 40.88 | 1.192 | 22.886 |
| 300 | 0.809 | 9.60 | 8.00 | 18.89 | 41.79 | 1.399 | 23.592 |
| 350 | 0.806 | 9.81 | 8.28 | 18.99 | 42.37 | 1.610 | 24.066 |
| 400 | 0.804 | 9.96 | 8.46 | 19.06 | 42.77 | 1.823 | 24.406 |
| 450 | 0.803 | 10.06 | 8.60 | 19.11 | 43.04 | 2.037 | 24.664 |
| 500 | 0.802 | 10.14 | 8.69 | 19.14 | 43.25 | 2.253 | 24.867 |
| 600 | 0.800 | 10.24 | 8.82 | 19.19 | 43.51 | 2.687 | 25.177 |

Under 30 K the mesh is too coarse for the few modes that count. By 700 K the strain from warming has passed 1.7% in the mean or 3% in one direction, and a theory of first order gives no value.

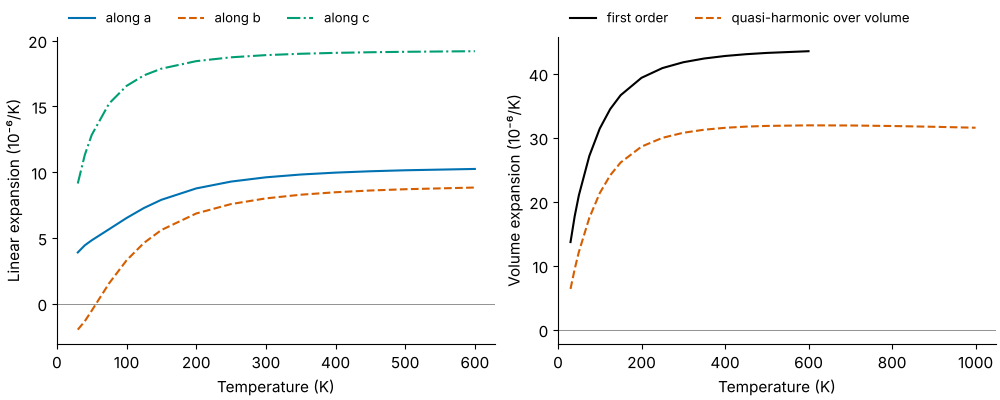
The coefficients of thermal expansion of S13, along the conventional cell's axes to first order (left) and of its volume (right). The first-order curves end before the strain from warming passes 1.7% in the mean or 3% in one direction. The quasi-harmonic curve ends where its least free energy leaves the volumes in the fit, or at 1,000 K.

### The quasi-harmonic approximation over volume

At each of these volumes the cell's shape and the atoms were relaxed in the static potential, and the phonons were calculated again. Energies are in meV per atom, the static one being measured from the static minimum.

| Change (%) | Volume (Å³/atom) | Static energy | Static pressure (GPa) | Lowest mode (THz) | Mean (THz) | Phonons' free energy at 0 K | 300 K | 600 K | 900 K | In the fit |
| --- | --- | --- | --- | --- | --- | --- | --- | --- | --- | --- |
| −3.5 | 29.831 | 3.01 | 0.933 | 0.18 | 5.012 | 31.09 | −34.71 | −181.32 | −367.55 | yes |
| −2.0 | 30.295 | 0.96 | 0.493 | 0.17 | 4.961 | 30.78 | −35.49 | −182.79 | −369.73 | yes |
| −1.0 | 30.604 | 0.24 | 0.251 | 0.16 | 4.932 | 30.60 | −35.93 | −183.62 | −370.96 | yes |
| 0.0 | 30.913 | 0.00 | 0.000 | 0.15 | 4.900 | 30.40 | −36.51 | −184.74 | −372.63 | yes |
| 1.0 | 31.222 | 0.22 | −0.225 | 0.16 | 4.871 | 30.22 | −36.97 | −185.59 | −373.89 | yes |
| 2.0 | 31.531 | 0.87 | −0.451 | 0.15 | 4.843 | 30.05 | −37.47 | −186.55 | −375.31 | yes |
| 3.5 | 31.995 | 2.63 | −0.762 | 0.15 | 4.805 | 29.81 | −38.14 | −187.83 | −377.22 | yes |
| 5.0 | 32.458 | 5.26 | −1.054 | 0.15 | 4.764 | 29.55 | −38.85 | −189.20 | −379.25 | yes |
| 7.0 | 33.077 | 10.02 | −1.416 | 0.14 | 4.716 | 29.25 | −39.61 | −190.63 | −381.38 | yes |
| 9.5 | 33.849 | 16.58 | −1.223 | 0.09 | 4.768 | 29.58 | −39.34 | −190.17 | −380.72 | no |

Modes that are imaginary or under 0.1 THz are left out of the sums, and take their entropy with them. So the fit uses the longest run of volumes round the static one in which a real lowest mode keeps a third of its frequency, the share that is left out changes by under 0.05%, the cell relaxed, and the results lie on smooth curves.

The static energy is fitted by a third-order Birch–Murnaghan curve, which gives the calculated pressures within 0.02 GPa, and the phonons' free energy by a parabola, which misses it at 300 K by at most 0.065 meV per atom. Their sum F is least at the equilibrium volume. There B = V·∂²F/∂V², α = (∂s/∂V)/B with s the entropy, and Cp = Cv + T·V·B·α².

| T (K) | Volume (Å³/atom) | B (GPa) | α volume (10⁻⁶/K) | The same to first order | Cp (J/(K mol of atoms)) |
| --- | --- | --- | --- | --- | --- |
| 0 | 31.0423 | 23.7 | 0.0 | 0.0 | 0.000 |
| 50 | 31.0504 | 23.7 | 12.1 | 21.0 | 9.758 |
| 75 | 31.0618 | 23.7 | 17.5 | 27.1 | 13.445 |
| 100 | 31.0772 | 23.7 | 21.3 | 31.4 | 16.216 |
| 125 | 31.0951 | 23.7 | 24.1 | 34.5 | 18.262 |
| 150 | 31.1145 | 23.6 | 26.1 | 36.6 | 19.756 |
| 200 | 31.1567 | 23.6 | 28.6 | 39.4 | 21.665 |
| 250 | 31.2030 | 23.5 | 30.0 | 40.9 | 22.752 |
| 300 | 31.2501 | 23.5 | 30.8 | 41.8 | 23.419 |
| 350 | 31.2987 | 23.4 | 31.2 | 42.4 | 23.855 |
| 400 | 31.3482 | 23.4 | 31.5 | 42.8 | 24.157 |
| 450 | 31.3977 | 23.4 | 31.7 | 43.0 | 24.376 |
| 500 | 31.4472 | 23.3 | 31.8 | 43.2 | 24.542 |
| 600 | 31.5479 | 23.2 | 31.9 | 43.5 | 24.776 |
| 700 | 31.6493 | 23.2 | 31.9 | none | 24.936 |
| 800 | 31.7499 | 23.1 | 31.8 | none | 25.054 |
| 900 | 31.8513 | 23.0 | 31.7 | none | 25.148 |
| 1000 | 31.9520 | 23.0 | 31.6 | none | 25.226 |

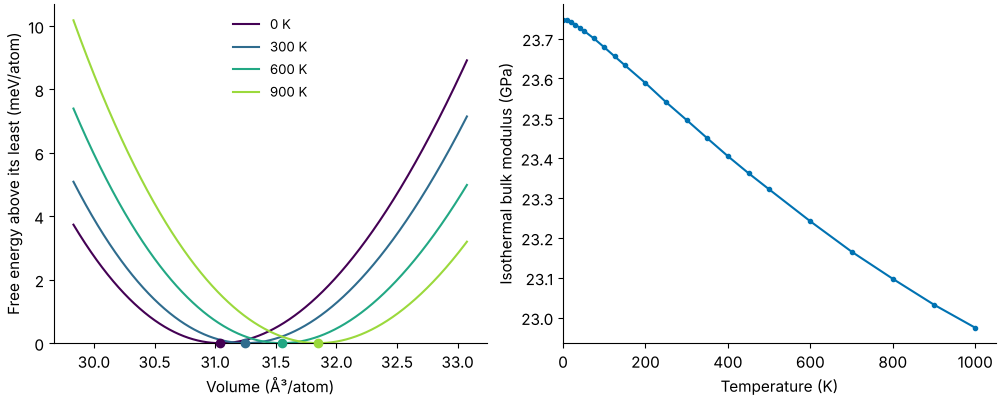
The fitted quasi-harmonic free energy of S13 against volume, each curve measured from its own lowest value, with a dot on each minimum that lies inside the range (left). The bulk modulus is the curvature at the minimum (right).

### Error bars

The first-order calculation was repeated with a supercell of 600 atoms, a mesh of 8×4×4 and strains of ±1.0%. Its lowest mode is 0.17 THz. At 300 K the two runs give the following.

| Run | α along a (10⁻⁶/K) | along b | along c | α volume | γ = αBV/Cv | Static B (GPa) | Cp (J/(K mol of atoms)) | Entropy (J/(K mol of atoms)) |
| --- | --- | --- | --- | --- | --- | --- | --- | --- |
| Main | 9.60 | 8.00 | 18.89 | 41.79 | 0.81 | 24.20 | 23.59 | 38.46 |
| Repeated | 4.29 | 13.53 | 21.99 | 35.78 | 0.68 | 23.89 | 23.51 | 38.46 |

The fit over volume was repeated without an outer volume.

| Fit | B (GPa) | α volume (10⁻⁶/K) |
| --- | --- | --- |
| All volumes | 23.50 | 30.77 |
| Without the smallest | 23.52 | 31.17 |
| Without the largest | 23.18 | 31.57 |

The potential was tested against r²SCAN+rVV10 in a cell of 60 atoms of S13, at rest and with every atom moved at random by about 0.06 Å along each axis, one way and then the opposite way. The part of the forces that changes sign is harmonic, and the part that keeps its sign is anharmonic.

| Part | DFT's rms force (eV/Å) | The potential's over DFT's, by least squares | Rms miss |
| --- | --- | --- | --- |
| Harmonic | 0.5289 | 1.02 | 6% |
| Anharmonic | 0.0838 | 1.01 | 13% |

Scaling each set of constants to match DFT gives a further row. The expansion goes as the cubic constants over the square of the harmonic ones, γ as their plain ratio, B as the harmonic ones, and the entropy as −1.5R times their logarithm.

| Value | Source | Arithmetic | Change |
| --- | --- | --- | --- |
| Volume expansion, first order (10⁻⁶/K) | supercell, mesh and strain | 35.78 − 41.79 | −6.01 |
| Volume expansion, first order (10⁻⁶/K) | the two theories | 30.77 − 41.79 | −11.02 |
| Volume expansion, first order (10⁻⁶/K) | the potential against DFT | 41.79 × (1.02²/1.01 − 1) | 1.26 |
| Volume expansion, quasi-harmonic over volume (10⁻⁶/K) | the two theories | 41.79 − 30.77 | 11.02 |
| Volume expansion, quasi-harmonic over volume (10⁻⁶/K) | the fit's range | 31.57 − 30.77 | 0.80 |
| Volume expansion, quasi-harmonic over volume (10⁻⁶/K) | the potential against DFT | 30.77 × (1.02²/1.01 − 1) | 0.93 |
| Grüneisen parameter, αBV/Cv | supercell, mesh and strain | 0.68 − 0.81 | −0.13 |
| Grüneisen parameter, αBV/Cv | the two theories | −11.02 × 0.0194, which is BV/Cv in 10⁶ K | −0.21 |
| Grüneisen parameter, αBV/Cv | the potential against DFT | 0.81 × (1.02/1.01 − 1) | 0.01 |
| Cp (J/(K mol of atoms)) | supercell, mesh and strain | 23.51 − 23.59 | −0.08 |
| Cp (J/(K mol of atoms)) | the expansion's bar | 2 × 12.62/67.46 × 0.32, which is Cp − Cv; 67.46 is the sum of the principal expansions without their signs | 0.12 |
| Vibrational entropy (J/(K mol of atoms)) | supercell, mesh and strain | 38.46 − 38.46 | 0.00 |
| Vibrational entropy (J/(K mol of atoms)) | the potential against DFT | 1.5R × ln 1.02 | 0.25 |
| Static bulk modulus (GPa) | supercell, mesh and strain | 23.89 − 24.20 | −0.31 |
| Static bulk modulus (GPa) | the potential against DFT | 24.20 × (1/1.02 − 1) | −0.47 |
| Bulk modulus, quasi-harmonic over volume (GPa) | the fit's range | 23.18 − 23.50 | −0.32 |
| Bulk modulus, quasi-harmonic over volume (GPa) | the potential against DFT | 23.50 × (1/1.02 − 1) | −0.46 |

A value's bar is the root of the sum of the squares of its changes, and at least one in the last place that is printed.

## The polymorph's values

| At 300 K | Value | Error bar | The bar covers |
| --- | --- | --- | --- |
| Volume expansion, first order (10⁻⁶/K) | 41.8 | ±12.6 | supercell, mesh and strain; the two theories; the potential against DFT |
| Volume expansion, quasi-harmonic over volume (10⁻⁶/K) | 30.8 | ±11.1 | the two theories; the fit's range; the potential against DFT |
| Grüneisen parameter, αBV/Cv | 0.81 | ±0.25 | supercell, mesh and strain; the two theories; the potential against DFT |
| Cp (J/(K mol of atoms)) | 23.59 | ±0.14 | supercell, mesh and strain; the expansion's bar |
| Vibrational entropy (J/(K mol of atoms)) | 38.46 | ±0.25 | supercell, mesh and strain; the potential against DFT |
| Static bulk modulus (GPa) | 24.2 | ±0.6 | supercell, mesh and strain; the potential against DFT |
| Bulk modulus, quasi-harmonic over volume (GPa) | 23.5 | ±0.6 | the fit's range; the potential against DFT |
| Cp (J/(g K)) | 0.304 | ±0.002 | supercell, mesh and strain; the expansion's bar |
| Debye temperature of the hot limit, from the mean square frequency (K) | 364 | not calculated | nothing |

The linear expansion of S13 at 300 K, to first order and in 10⁻⁶/K, is:

| Run | Along a | Along b | Along c | Least principal value | Middle | Greatest |
| --- | --- | --- | --- | --- | --- | --- |
| Main | 9.6 | 8.0 | 18.9 | −12.8 | 7.7 | 47.0 |
| Repeated with other settings | 4.3 | 13.5 | 22.0 | −3.1 | 14.7 | 24.2 |

No bar covers anharmonicity beyond the quasi-harmonic level or the functional's error. The test against DFT enters only as overall ratios of the forces in a fixed cell, and strains nothing, so the potential's error can be far over these bars, most of all in the bulk modulus. Even at 100 K the two routes give 31.4 and 21.3 × 10⁻⁶/K for S13, so their difference may be partly numerical. Values above room temperature assume that the phase survives. The electrons' heat capacity is left out. Over all directions, the two runs' linear expansions of S13 differ by up to 44.2 × 10⁻⁶/K, or 74% of the range of the main run's principal values, so the anisotropy isn't resolved.
